# Thermoelectric transport: K2Na2Ca10Ag3HgCl28, polymorph F1

The bands are VASP's, in r²SCAN, with a Hubbard U where the polymorph has one.

The nominal charges in K2Na2Ca10Ag3HgCl28 are K +1, Na +1, Ca +2, Ag +1, Hg +1 and Cl -1.

## Thermoelectric transport in K2Na2Ca10Ag3HgCl28 (F1)

The values are those of state F1-1, which stands for the polymorph. The bands, and any rates of scattering, are those of the calculation of the carriers.

### From the bands alone

The Seebeck coefficient S is the mean entropy that a carrier takes with it, over its charge. It depends on how the time between collisions changes with energy, and not on its size, so with few carriers, all of one kind, the bands nearly settle it. Rigid bands are filled to each doping. Two simple models show how much it hangs on the scattering: one time for all carriers, and a rate in proportion to the density of states, as sound waves give. σ/τ is the conductivity for each second of that one time. A mean S is tr(σS)/tr σ, in which each direction counts by its conductivity, so off-diagonal terms can put it outside the three entries shown. The second model's rate can turn the sign of S, which is that model's doing and no prediction. Where heat excites about as many carriers as the doping gives, electrons and holes cancel in S, which then hangs on the gap and on the ratio of their times.

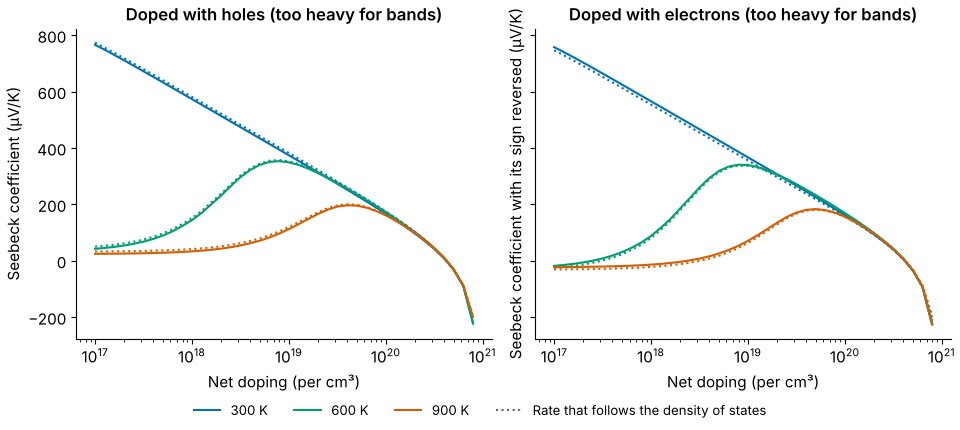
The Seebeck coefficient of K2Na2Ca10Ag3HgCl28 (F1) from its bands alone, for grains side by side. Solid lines give every carrier the same time between collisions, and dotted ones a rate of scattering in proportion to the density of states. Where the carriers are too heavy for bands, the values are only formal.

With holes, which are too heavy for band transport, so that these are formal values, BoltzTraP2's sums give the following, with S in μV/K:

| T (K) | Net doping per cm³ | Fermi level into the band (eV) | S xx | S yy | S zz | Mean S | Mean S in the second model | σ/τ (S/(m s)) |
| --- | --- | --- | --- | --- | --- | --- | --- | --- |
| 300 | 10¹⁷ | −0.196 | +768 | +693 | +748 | +766 | +774 | 3.46×10¹⁴ |
| 300 | 3×10¹⁷ | −0.168 | +678 | +612 | +672 | +677 | +685 | 1.03×10¹⁵ |
| 300 | 10¹⁸ | −0.136 | +575 | +509 | +570 | +573 | +581 | 3.44×10¹⁵ |
| 300 | 3×10¹⁸ | −0.108 | +480 | +414 | +476 | +479 | +487 | 1.03×10¹⁶ |
| 300 | 10¹⁹ | −0.076 | +375 | +310 | +372 | +374 | +382 | 3.41×10¹⁶ |
| 300 | 3×10¹⁹ | −0.046 | +279 | +213 | +278 | +278 | +286 | 1.01×10¹⁷ |
| 300 | 10²⁰ | −0.010 | +168 | +100 | +176 | +167 | +175 | 3.16×10¹⁷ |
| 300 | 3×10²⁰ | +0.036 | +48 | −6 | +85 | +49 | +53 | 7.34×10¹⁷ |
| 600 | 10¹⁷ | −0.270 | +52 | −176 | −154 | +42 | +50 | 7.28×10¹⁵ |
| 600 | 3×10¹⁷ | −0.267 | +75 | −158 | −133 | +66 | +74 | 7.35×10¹⁵ |
| 600 | 10¹⁸ | −0.257 | +153 | −87 | −56 | +144 | +151 | 7.67×10¹⁵ |
| 600 | 3×10¹⁸ | −0.232 | +294 | +99 | +142 | +289 | +295 | 9.80×10¹⁵ |
| 600 | 10¹⁹ | −0.181 | +351 | +280 | +329 | +349 | +353 | 2.24×10¹⁶ |
| 600 | 3×10¹⁹ | −0.123 | +280 | +243 | +292 | +280 | +283 | 6.26×10¹⁶ |
| 600 | 10²⁰ | −0.055 | +172 | +141 | +191 | +172 | +175 | 1.92×10¹⁷ |
| 600 | 3×10²⁰ | +0.023 | +51 | +32 | +78 | +51 | +53 | 4.29×10¹⁷ |
| 900 | 10¹⁷ | −0.271 | +29 | −109 | −69 | +25 | +33 | 3.67×10¹⁶ |
| 900 | 3×10¹⁷ | −0.271 | +31 | −107 | −67 | +27 | +35 | 3.67×10¹⁶ |
| 900 | 10¹⁸ | −0.268 | +38 | −102 | −61 | +33 | +42 | 3.68×10¹⁶ |
| 900 | 3×10¹⁸ | −0.262 | +57 | −86 | −42 | +53 | +61 | 3.72×10¹⁶ |
| 900 | 10¹⁹ | −0.242 | +116 | −28 | +23 | +112 | +120 | 4.00×10¹⁶ |
| 900 | 3×10¹⁹ | −0.194 | +192 | +96 | +146 | +190 | +195 | 5.68×10¹⁶ |
| 900 | 10²⁰ | −0.103 | +161 | +135 | +169 | +161 | +163 | 1.37×10¹⁷ |
| 900 | 3×10²⁰ | +0.009 | +51 | +48 | +70 | +51 | +53 | 2.97×10¹⁷ |

With four different tenths of the k-points left out of the fit, the mean S at 300 K and 10¹⁹ holes per cm³ is +374.3, +374.3, +374.4 and +374.3.

With electrons, which are too heavy for band transport, so that these are formal values, BoltzTraP2's sums give the following, with S in μV/K:

| T (K) | Net doping per cm³ | Fermi level into the band (eV) | S xx | S yy | S zz | Mean S | Mean S in the second model | σ/τ (S/(m s)) |
| --- | --- | --- | --- | --- | --- | --- | --- | --- |
| 300 | 10¹⁷ | −0.188 | −764 | −695 | −703 | −758 | −746 | 3.29×10¹⁴ |
| 300 | 3×10¹⁷ | −0.159 | −676 | −603 | −610 | −669 | −657 | 9.82×10¹⁴ |
| 300 | 10¹⁸ | −0.128 | −573 | −499 | −506 | −566 | −554 | 3.27×10¹⁵ |
| 300 | 3×10¹⁸ | −0.100 | −478 | −404 | −411 | −471 | −459 | 9.78×10¹⁵ |
| 300 | 10¹⁹ | −0.068 | −374 | −300 | −307 | −367 | −356 | 3.23×10¹⁶ |
| 300 | 3×10¹⁹ | −0.038 | −277 | −202 | −210 | −271 | −262 | 9.48×10¹⁶ |
| 300 | 10²⁰ | −0.002 | −167 | −89 | −99 | −162 | −158 | 2.91×10¹⁷ |
| 300 | 3×10²⁰ | +0.043 | −50 | +41 | +20 | −46 | −46 | 6.52×10¹⁷ |
| 600 | 10¹⁷ | −0.263 | +27 | −194 | −173 | +18 | +26 | 7.28×10¹⁵ |
| 600 | 3×10¹⁷ | −0.260 | +3 | −211 | −192 | −6 | +1 | 7.29×10¹⁵ |
| 600 | 10¹⁸ | −0.250 | −80 | −261 | −247 | −88 | −81 | 7.46×10¹⁵ |
| 600 | 3×10¹⁸ | −0.225 | −248 | −330 | −328 | −252 | −247 | 9.12×10¹⁵ |
| 600 | 10¹⁹ | −0.173 | −341 | −317 | −323 | −340 | −337 | 2.02×10¹⁶ |
| 600 | 3×10¹⁹ | −0.116 | −279 | −234 | −242 | −276 | −274 | 5.60×10¹⁶ |
| 600 | 10²⁰ | −0.048 | −172 | −124 | −132 | −169 | −168 | 1.70×10¹⁷ |
| 600 | 3×10²⁰ | +0.030 | −51 | 0 | −12 | −49 | −49 | 3.74×10¹⁷ |
| 900 | 10¹⁷ | −0.264 | +27 | −110 | −71 | +23 | +31 | 3.67×10¹⁶ |
| 900 | 3×10¹⁷ | −0.264 | +25 | −112 | −72 | +21 | +29 | 3.67×10¹⁶ |
| 900 | 10¹⁸ | −0.261 | +18 | −117 | −78 | +14 | +22 | 3.67×10¹⁶ |
| 900 | 3×10¹⁸ | −0.255 | −2 | −130 | −95 | −6 | +2 | 3.66×10¹⁶ |
| 900 | 10¹⁹ | −0.235 | −67 | −166 | −141 | −71 | −63 | 3.82×10¹⁶ |
| 900 | 3×10¹⁹ | −0.187 | −167 | −193 | −187 | −168 | −164 | 5.16×10¹⁶ |
| 900 | 10²⁰ | −0.096 | −158 | −132 | −137 | −156 | −155 | 1.21×10¹⁷ |
| 900 | 3×10²⁰ | +0.015 | −50 | −16 | −24 | −49 | −49 | 2.57×10¹⁷ |

With four different tenths of the k-points left out of the fit, the mean S at 300 K and 10¹⁹ electrons per cm³ is −366.9, −367.0, −367.1 and −366.9.

### Limits

The error bar on a Seebeck coefficient from the bands alone is its largest change when a tenth of the k-points is left out of the fit. That covers the sampling alone, and not the functional or the model. No Hubbard term is added. No atom of the relaxed cell has over 0.4 μB. This run started from those small moments, and the cell ended with 1.0 μB. That state is kept at every temperature. That parts the two spins' edges by 770 meV for holes and over 1.2 eV for electrons. Once heat disorders the moments both spins would count alike, which can double a band's effective density of states and add up to (k/e) ln 2 to the size of its Seebeck coefficient. Any open shell's filling is the one in which the run settled, and wasn't compared with others. No power factor is given. Moments that heat has disordered would scatter the carriers and change their bands, which this calculation leaves out. The holes are so heavy that they may hop, and the Seebeck coefficient of a band then doesn't apply. The electrons are so heavy that they may hop, and the Seebeck coefficient of a band then doesn't apply. The bands are taken as rigid, and as they are at 0 K. Whether the crystal can be doped so far, or survives these temperatures, isn't decided here.
